# Valence photoemission: RbXeF3, polymorph S2

The nominal charges in RbXeF3 are Rb +1, Xe +2 and F -1.

An X-ray ejects a valence electron from close to a nucleus, where its orbital is much as in the free atom. So the spectrum is the density of filled states, with each element's s, p, d and f parts weighted by that atomic shell's cross-section: I(E) = Σ (σ/s) × D(E), with s the share that is explained below. The weights fall at different rates as the photons harden, so two photon energies tell the orbitals apart.

The states are from r²SCAN, at a cutoff of 500 eV, on the structure that r²SCAN+rVV10 relaxed, and are repeated in LAK, a meta-GGA of another design, for an error bar. Their energies are Kohn–Sham levels, which put localised bands at too small a binding energy. Spin–orbit splitting, satellites, lifetimes and the angle of emission are left out. Spectra are broadened to 0.6 eV at half height.

A cross-section is for a whole electron, while D(E) counts only the part of each state that lies inside the atoms' spheres. So each cross-section is divided by the share of the free atom's orbital that lies inside the same sphere. That is rough where the share is small, as for a cation's empty outer shells.

Nothing bound by more than 34 eV is shown.

Polymorph S2 has the space group Pmmn and 20 atoms in its cell.

For reference, XeF2 and RbF are relaxed in the same way and put through the same calculation. They made up the lowest mixture of competing phases at 0 K in the learned potential of the structure search. DFT may favour another mixture, so a sample that split could hold other phases, with other spectra.

The cross-sections are calculated for free atoms in their ground configurations, in the Hartree–Fock–Slater model, without relativity. For each electron of a shell l they are σ = (4π²αω/3)[l R(l − 1)² + (l + 1) R(l + 1)²]/(2l + 1), with R the radial dipole integral to the continuum. Each orbital is given the cross-section of the element's outermost shell of that kind. Where the filled s or p shell beneath is in the valence too, states within 6 eV of that deep band's peak are given the deep shell's cross-section instead. A d or f part with no such shell in the valence is mostly the neighbours' tails, and gets no weight.

| Shell | Level in the free atom (eV) | Barns per electron at 1.5 keV | Barns per electron at 6 keV | Radius set for the sphere (Å) | Share inside it |
| --- | --- | --- | --- | --- | --- |
| F 2s | -35.9 | 1400 | 29.8 | 0.85 | 0.908 |
| F 2p | -17.0 | 126 | 0.679 | 0.85 | 0.846 |
| Rb 5s | -4.0 | 94.8 | 5.84 | 1.45 | 0.0643 |
| Rb 4s | -35.6 | 1690 | 105 | 1.45 | 0.981 |
| Rb 5p | -2.5 | 39.7 | 1.16 | 1.45 | 0.0171 |
| Rb 4p | -20.1 | 1380 | 40.5 | 1.45 | 0.94 |
| Rb 4d | -1.8 | 39.5 | 0.28 | 1.45 | 0.128 |
| Xe 5s | -21.8 | 1110 | 76.7 | 1.4 | 0.882 |
| Xe 5p | -11.4 | 899 | 43 | 1.4 | 0.739 |

## RbXeF3, polymorph S2

In r²SCAN, on a 7×4×2 mesh, the highest filled level is at -0.5382 eV. The settings and the last cycles are below, and then, as a sample of VASP's projections, those of the highest filled band at the first k-point. The atoms are 12 F, 4 Rb, 4 Xe, in that order.

```
ENCUT = 500
ISMEAR = 0
SIGMA = 0.03
METAGGA = R2SCAN
LORBIT = 1
RWIGS = 0.85 1.45 1.4

       N       E                     dE             d eps       ncg     rms          rms(c)
DAV:  12    -0.226620558475E+03   -0.28183E-04   -0.67431E-05  4032   0.506E-02    0.120E-01
DAV:  13    -0.226620558103E+03    0.37230E-06   -0.26626E-05  3608   0.302E-02
   1 F= -.22662056E+03 E0= -.22662056E+03  d E =-.527923E-15

band    76 # energy   -0.53878637 # occ.  2.00000000
ion      s     py     pz     px    dxy    dyz    dz2    dxz  x2-y2  fy3x2   fxyz   fyz2    fz3   fxz2   fzx2    fx3    tot
    1  0.000  0.000  0.000  0.000  0.000  0.000  0.000  0.000  0.000  0.000  0.000  0.000  0.000  0.000  0.000  0.000  0.000
    2  0.000  0.000  0.000  0.000  0.000  0.000  0.000  0.000  0.000  0.000  0.000  0.000  0.000  0.000  0.000  0.000  0.000
    3  0.000  0.172  0.014  0.000  0.000  0.000  0.000  0.000  0.000  0.000  0.000  0.000  0.000  0.000  0.000  0.000  0.187
    4  0.000  0.000  0.000  0.000  0.000  0.000  0.000  0.000  0.000  0.000  0.000  0.000  0.000  0.000  0.000  0.000  0.000
    5  0.000  0.000  0.000  0.000  0.000  0.000  0.000  0.000  0.000  0.000  0.000  0.000  0.000  0.000  0.000  0.000  0.000
    6  0.000  0.172  0.014  0.000  0.000  0.000  0.000  0.000  0.000  0.000  0.000  0.000  0.000  0.000  0.000  0.000  0.187
    7  0.000  0.000  0.000  0.000  0.000  0.000  0.000  0.000  0.000  0.000  0.000  0.000  0.000  0.000  0.000  0.000  0.000
    8  0.000  0.000  0.000  0.000  0.000  0.000  0.000  0.000  0.000  0.000  0.000  0.000  0.000  0.000  0.000  0.000  0.000
    9  0.000  0.000  0.000  0.000  0.000  0.000  0.000  0.000  0.000  0.000  0.000  0.000  0.000  0.000  0.000  0.000  0.000
   10  0.000  0.172  0.014  0.000  0.000  0.000  0.000  0.000  0.000  0.000  0.000  0.000  0.000  0.000  0.000  0.000  0.187
   11  0.000  0.172  0.014  0.000  0.000  0.000  0.000  0.000  0.000  0.000  0.000  0.000  0.000  0.000  0.000  0.000  0.187
   12  0.000  0.000  0.000  0.000  0.000  0.000  0.000  0.000  0.000  0.000  0.000  0.000  0.000  0.000  0.000  0.000  0.000
   13 -0.000  0.004  0.000  0.000  0.000  0.001  0.000  0.000  0.000  0.001  0.000  0.000  0.000  0.000  0.000  0.000  0.005
   14 -0.000  0.006  0.000  0.000  0.000  0.000  0.000  0.000  0.000  0.001  0.000  0.000  0.000  0.000  0.000  0.000  0.007
   15 -0.000  0.006  0.000  0.000  0.000  0.000  0.000  0.000  0.000  0.001  0.000  0.000  0.000  0.000  0.000  0.000  0.007
   16 -0.000  0.004  0.000  0.000  0.000  0.001  0.000  0.000  0.000  0.001  0.000  0.000  0.000  0.000  0.000  0.000  0.005
   17  0.000  0.000  0.000  0.000  0.000  0.000  0.000  0.000  0.000  0.000  0.000  0.000  0.000  0.000  0.000  0.000  0.000
   18  0.000  0.000  0.000  0.000  0.000  0.000  0.000  0.000  0.000  0.000  0.000  0.000  0.000  0.000  0.000  0.000  0.000
   19  0.000  0.000  0.000  0.000  0.000  0.000  0.000  0.000  0.000  0.000  0.000  0.000  0.000  0.000  0.000  0.000  0.000
   20  0.000  0.000  0.000  0.000  0.000  0.000  0.000  0.000  0.000  0.000  0.000  0.000  0.000  0.000  0.000  0.000  0.000
tot    0.000  0.711  0.058  0.000  0.000  0.002  0.000  0.000  0.000  0.002  0.000  0.000  0.000  0.000  0.000  0.000  0.773
```

In LAK, on a 7×4×2 mesh, the highest filled level is at -0.5493 eV. The settings and the last cycles are below, and then, as a sample of VASP's projections, those of the highest filled band at the first k-point. The atoms are 12 F, 4 Rb, 4 Xe, in that order.

```
ENCUT = 500
ISMEAR = 0
SIGMA = 0.03
METAGGA = LAK
LORBIT = 1
RWIGS = 0.85 1.45 1.4

       N       E                     dE             d eps       ncg     rms          rms(c)
DAV:  14     0.167086765644E+03    0.27071E-04   -0.92700E-06  3264   0.193E-02    0.160E-01
DAV:  15     0.167086779895E+03    0.14251E-04   -0.11357E-05  2984   0.337E-02
   1 F= 0.16708678E+03 E0= 0.16708678E+03  d E =-.209673E-14

band    76 # energy   -0.54981673 # occ.  2.00000000
ion      s     py     pz     px    dxy    dyz    dz2    dxz  x2-y2  fy3x2   fxyz   fyz2    fz3   fxz2   fzx2    fx3    tot
    1  0.000  0.000  0.000  0.000  0.000  0.000  0.000  0.000  0.000  0.000  0.000  0.000  0.000  0.000  0.000  0.000  0.000
    2  0.000  0.000  0.000  0.000  0.000  0.000  0.000  0.000  0.000  0.000  0.000  0.000  0.000  0.000  0.000  0.000  0.000
    3  0.000  0.173  0.013  0.000  0.000  0.000  0.000  0.000  0.000  0.000  0.000  0.000  0.000  0.000  0.000  0.000  0.187
    4  0.000  0.000  0.000  0.000  0.000  0.000  0.000  0.000  0.000  0.000  0.000  0.000  0.000  0.000  0.000  0.000  0.000
    5  0.000  0.000  0.000  0.000  0.000  0.000  0.000  0.000  0.000  0.000  0.000  0.000  0.000  0.000  0.000  0.000  0.000
    6  0.000  0.173  0.013  0.000  0.000  0.000  0.000  0.000  0.000  0.000  0.000  0.000  0.000  0.000  0.000  0.000  0.187
    7  0.000  0.000  0.000  0.000  0.000  0.000  0.000  0.000  0.000  0.000  0.000  0.000  0.000  0.000  0.000  0.000  0.000
    8  0.000  0.000  0.000  0.000  0.000  0.000  0.000  0.000  0.000  0.000  0.000  0.000  0.000  0.000  0.000  0.000  0.000
    9  0.000  0.000  0.000  0.000  0.000  0.000  0.000  0.000  0.000  0.000  0.000  0.000  0.000  0.000  0.000  0.000  0.000
   10  0.000  0.173  0.013  0.000  0.000  0.000  0.000  0.000  0.000  0.000  0.000  0.000  0.000  0.000  0.000  0.000  0.187
   11  0.000  0.173  0.013  0.000  0.000  0.000  0.000  0.000  0.000  0.000  0.000  0.000  0.000  0.000  0.000  0.000  0.187
   12  0.000  0.000  0.000  0.000  0.000  0.000  0.000  0.000  0.000  0.000  0.000  0.000  0.000  0.000  0.000  0.000  0.000
   13  0.000  0.004  0.000  0.000  0.000  0.001  0.000  0.000  0.000  0.001  0.000  0.000  0.000  0.000  0.000  0.000  0.005
   14  0.000  0.006  0.000  0.000  0.000  0.000  0.000  0.000  0.000  0.001  0.000  0.000  0.000  0.000  0.000  0.000  0.007
   15  0.000  0.006  0.000  0.000  0.000  0.000  0.000  0.000  0.000  0.001  0.000  0.000  0.000  0.000  0.000  0.000  0.007
   16  0.000  0.004  0.000  0.000  0.000  0.001  0.000  0.000  0.000  0.001  0.000  0.000  0.000  0.000  0.000  0.000  0.005
   17  0.000  0.000  0.000  0.000  0.000  0.000  0.000  0.000  0.000  0.000  0.000  0.000  0.000  0.000  0.000  0.000  0.000
   18  0.000  0.000  0.000  0.000  0.000  0.000  0.000  0.000  0.000  0.000  0.000  0.000  0.000  0.000  0.000  0.000  0.000
   19  0.000  0.000  0.000  0.000  0.000  0.000  0.000  0.000  0.000  0.000  0.000  0.000  0.000  0.000  0.000  0.000  0.000
   20  0.000  0.000  0.000  0.000  0.000  0.000  0.000  0.000  0.000  0.000  0.000  0.000  0.000  0.000  0.000  0.000  0.000
tot    0.000  0.714  0.054  0.000  0.000  0.002  0.000  0.000  0.000  0.002  0.000  0.000  0.000  0.000  0.000  0.000  0.772
```

The filled states of r²SCAN, per eV and atom, summed from VASP's projections with a Gaussian of standard deviation 0.15 eV, and the two spectra in barns per eV and atom, are below. Rows with next to no filled states are left out.

| Binding energy (eV) | F s | F p | Rb s | Rb p | Rb d | Xe s | Xe p | Xe d | Xe f | At 1.5 keV | At 6 keV |
| --- | --- | --- | --- | --- | --- | --- | --- | --- | --- | --- | --- |
| -0.4 | 0.000 | 0.002 | 0.000 | 0.000 | 0.000 | 0.000 | 0.000 | 0.000 | 0.000 | 14.6 | 0.227 |
| -0.2 | 0.000 | 0.067 | 0.000 | 0.003 | 0.000 | 0.000 | 0.000 | 0.000 | 0.000 | 63.3 | 0.988 |
| 0.0 | 0.000 | 0.580 | 0.000 | 0.021 | 0.004 | 0.000 | 0.005 | 0.000 | 0.000 | 163 | 2.54 |
| 0.2 | 0.000 | 1.451 | 0.002 | 0.046 | 0.012 | 0.000 | 0.016 | 0.000 | 0.000 | 254 | 3.94 |
| 0.4 | 0.000 | 1.364 | 0.004 | 0.033 | 0.014 | 0.000 | 0.016 | 0.000 | 0.000 | 248 | 3.82 |
| 0.6 | 0.000 | 0.639 | 0.005 | 0.010 | 0.007 | 0.000 | 0.007 | 0.000 | 0.000 | 156 | 2.41 |
| 0.8 | 0.000 | 0.130 | 0.001 | 0.002 | 0.001 | 0.000 | 0.002 | 0.000 | 0.000 | 65.6 | 1.05 |
| 1.0 | 0.000 | 0.007 | 0.000 | 0.000 | 0.000 | 0.000 | 0.001 | 0.000 | 0.000 | 24.3 | 0.588 |
| 1.2 | 0.000 | 0.005 | 0.000 | 0.000 | 0.000 | 0.000 | 0.007 | 0.000 | 0.000 | 33.9 | 1.42 |
| 1.4 | 0.000 | 0.034 | 0.000 | 0.000 | 0.000 | 0.000 | 0.044 | 0.000 | 0.000 | 92.1 | 4.04 |
| 1.6 | 0.000 | 0.117 | 0.000 | 0.000 | 0.000 | 0.000 | 0.139 | 0.000 | 0.001 | 193 | 8.44 |
| 1.8 | 0.000 | 0.212 | 0.000 | 0.001 | 0.000 | 0.000 | 0.238 | 0.001 | 0.002 | 301 | 13.1 |
| 2.0 | 0.000 | 0.298 | 0.000 | 0.002 | 0.000 | 0.001 | 0.312 | 0.001 | 0.003 | 361 | 15.7 |
| 2.2 | 0.000 | 0.284 | 0.000 | 0.002 | 0.000 | 0.001 | 0.268 | 0.001 | 0.003 | 341 | 14.7 |
| 2.4 | 0.000 | 0.218 | 0.000 | 0.001 | 0.000 | 0.001 | 0.177 | 0.001 | 0.002 | 270 | 11.5 |
| 2.6 | 0.000 | 0.199 | 0.000 | 0.001 | 0.000 | 0.000 | 0.138 | 0.001 | 0.002 | 194 | 8.09 |
| 2.8 | 0.000 | 0.137 | 0.000 | 0.001 | 0.000 | 0.000 | 0.080 | 0.001 | 0.002 | 127 | 5.08 |
| 3.0 | 0.000 | 0.083 | 0.000 | 0.000 | 0.000 | 0.000 | 0.028 | 0.001 | 0.001 | 84.2 | 2.82 |
| 3.2 | 0.000 | 0.278 | 0.000 | 0.001 | 0.000 | 0.003 | 0.007 | 0.007 | 0.000 | 93.3 | 2.14 |
| 3.4 | 0.001 | 0.770 | 0.000 | 0.002 | 0.000 | 0.015 | 0.014 | 0.025 | 0.001 | 147 | 2.98 |
| 3.6 | 0.001 | 1.030 | 0.000 | 0.004 | 0.000 | 0.023 | 0.032 | 0.037 | 0.001 | 197 | 4.16 |
| 3.8 | 0.001 | 1.004 | 0.000 | 0.006 | 0.000 | 0.019 | 0.043 | 0.036 | 0.001 | 205 | 4.5 |
| 4.0 | 0.000 | 0.767 | 0.000 | 0.006 | 0.000 | 0.011 | 0.036 | 0.028 | 0.001 | 170 | 3.89 |
| 4.2 | 0.000 | 0.352 | 0.000 | 0.003 | 0.000 | 0.004 | 0.027 | 0.013 | 0.001 | 126 | 3.32 |
| 4.4 | 0.000 | 0.174 | 0.000 | 0.002 | 0.000 | 0.002 | 0.043 | 0.006 | 0.001 | 119 | 4.04 |
| 4.6 | 0.000 | 0.177 | 0.000 | 0.003 | 0.000 | 0.001 | 0.090 | 0.004 | 0.001 | 164 | 6.43 |
| 4.8 | 0.001 | 0.274 | 0.000 | 0.005 | 0.000 | 0.001 | 0.177 | 0.003 | 0.002 | 226 | 9.2 |
| 5.0 | 0.001 | 0.280 | 0.000 | 0.005 | 0.000 | 0.001 | 0.193 | 0.003 | 0.002 | 250 | 10.3 |
| 5.2 | 0.001 | 0.205 | 0.000 | 0.004 | 0.000 | 0.000 | 0.150 | 0.002 | 0.002 | 232 | 9.62 |
| 5.4 | 0.001 | 0.175 | 0.000 | 0.004 | 0.000 | 0.000 | 0.140 | 0.002 | 0.001 | 205 | 8.56 |
| 5.6 | 0.001 | 0.151 | 0.000 | 0.005 | 0.000 | 0.000 | 0.132 | 0.001 | 0.001 | 176 | 7.37 |
| 5.8 | 0.000 | 0.107 | 0.000 | 0.003 | 0.000 | 0.000 | 0.093 | 0.001 | 0.001 | 133 | 5.59 |
| 6.0 | 0.000 | 0.063 | 0.000 | 0.002 | 0.000 | 0.000 | 0.055 | 0.000 | 0.001 | 83.7 | 3.53 |
| 6.2 | 0.000 | 0.024 | 0.000 | 0.001 | 0.000 | 0.000 | 0.022 | 0.000 | 0.000 | 41.9 | 1.76 |
| 6.4 | 0.000 | 0.003 | 0.000 | 0.000 | 0.000 | 0.000 | 0.003 | 0.000 | 0.000 | 19.2 | 0.774 |
| 6.6 | 0.000 | 0.001 | 0.000 | 0.000 | 0.000 | 0.000 | 0.001 | 0.000 | 0.000 | 40.9 | 1.38 |
| 6.8 | 0.001 | 0.018 | 0.000 | 0.009 | 0.000 | 0.000 | 0.012 | 0.000 | 0.000 | 195 | 6.28 |
| 7.0 | 0.008 | 0.114 | 0.000 | 0.162 | 0.000 | 0.000 | 0.075 | 0.000 | 0.002 | 616 | 19.5 |
| 7.2 | 0.020 | 0.290 | 0.000 | 0.761 | 0.000 | 0.000 | 0.188 | 0.000 | 0.004 | 1210 | 37.9 |
| 7.4 | 0.022 | 0.319 | 0.000 | 1.162 | 0.000 | 0.000 | 0.202 | 0.000 | 0.005 | 1530 | 47.3 |
| 7.6 | 0.010 | 0.154 | 0.000 | 0.774 | 0.000 | 0.000 | 0.094 | 0.000 | 0.002 | 1400 | 42.8 |
| 7.8 | 0.003 | 0.040 | 0.000 | 0.675 | 0.000 | 0.000 | 0.019 | 0.000 | 0.000 | 1200 | 36 |
| 8.0 | 0.003 | 0.029 | 0.000 | 0.878 | 0.000 | 0.000 | 0.010 | 0.000 | 0.000 | 1060 | 31.3 |
| 8.2 | 0.001 | 0.022 | 0.000 | 0.572 | 0.000 | 0.000 | 0.008 | 0.000 | 0.000 | 755 | 22.3 |
| 8.4 | 0.000 | 0.005 | 0.000 | 0.114 | 0.000 | 0.000 | 0.002 | 0.000 | 0.000 | 357 | 10.5 |
| 8.6 | 0.000 | 0.000 | 0.000 | 0.005 | 0.000 | 0.000 | 0.000 | 0.000 | 0.000 | 102 | 3.01 |
| 15.0 | 0.000 | 0.000 | 0.000 | 0.000 | 0.000 | 0.001 | 0.000 | 0.000 | 0.000 | 39.6 | 2.54 |
| 15.2 | 0.003 | 0.001 | 0.000 | 0.000 | 0.000 | 0.030 | 0.000 | 0.000 | 0.000 | 172 | 11 |
| 15.4 | 0.028 | 0.012 | 0.000 | 0.000 | 0.000 | 0.291 | 0.000 | 0.000 | 0.000 | 425 | 27.2 |
| 15.6 | 0.060 | 0.027 | 0.000 | 0.000 | 0.000 | 0.651 | 0.000 | 0.000 | 0.000 | 605 | 38.8 |
| 15.8 | 0.037 | 0.018 | 0.000 | 0.000 | 0.000 | 0.421 | 0.000 | 0.000 | 0.000 | 507 | 32.6 |
| 16.0 | 0.008 | 0.004 | 0.000 | 0.000 | 0.000 | 0.100 | 0.000 | 0.000 | 0.000 | 255 | 16.4 |
| 16.2 | 0.001 | 0.000 | 0.000 | 0.000 | 0.000 | 0.008 | 0.000 | 0.000 | 0.000 | 77.9 | 5.02 |
| 19.4 | 0.003 | 0.000 | 0.000 | 0.000 | 0.000 | 0.000 | 0.000 | 0.000 | 0.000 | 105 | 2.25 |
| 19.6 | 0.099 | 0.000 | 0.001 | 0.000 | 0.000 | 0.000 | 0.000 | 0.000 | 0.000 | 373 | 8.03 |
| 19.8 | 0.648 | 0.000 | 0.004 | 0.001 | 0.000 | 0.000 | 0.000 | 0.000 | 0.000 | 722 | 15.5 |
| 20.0 | 0.740 | 0.000 | 0.004 | 0.002 | 0.000 | 0.000 | 0.000 | 0.000 | 0.000 | 756 | 16.2 |
| 20.2 | 0.147 | 0.000 | 0.001 | 0.000 | 0.000 | 0.000 | 0.000 | 0.000 | 0.000 | 429 | 9.21 |
| 20.4 | 0.005 | 0.000 | 0.000 | 0.000 | 0.000 | 0.000 | 0.000 | 0.000 | 0.000 | 132 | 2.83 |
| 23.4 | 0.000 | 0.000 | 0.012 | 0.000 | 0.000 | 0.000 | 0.000 | 0.000 | 0.000 | 161 | 9.12 |
| 23.6 | 0.005 | 0.000 | 0.186 | 0.000 | 0.000 | 0.000 | 0.000 | 0.000 | 0.000 | 510 | 26.2 |
| 23.8 | 0.128 | 0.001 | 0.495 | 0.000 | 0.000 | 0.001 | 0.004 | 0.000 | 0.001 | 1090 | 48 |
| 24.0 | 0.763 | 0.005 | 0.337 | 0.000 | 0.000 | 0.013 | 0.022 | 0.003 | 0.005 | 1740 | 64.7 |
| 24.2 | 1.270 | 0.009 | 0.371 | 0.000 | 0.000 | 0.044 | 0.026 | 0.010 | 0.006 | 2020 | 69.5 |
| 24.4 | 0.781 | 0.006 | 0.341 | 0.000 | 0.000 | 0.043 | 0.009 | 0.009 | 0.002 | 1600 | 55.1 |
| 24.6 | 0.190 | 0.001 | 0.097 | 0.000 | 0.000 | 0.012 | 0.001 | 0.003 | 0.000 | 812 | 28.7 |
| 24.8 | 0.015 | 0.000 | 0.007 | 0.000 | 0.000 | 0.001 | 0.000 | 0.000 | 0.000 | 255 | 9.24 |

The peaks at 1.5 keV are below. A peak's place in LAK is the energy that has the same share of the electrons above it.

| Phase | Binding energy (eV) | In LAK (eV) | Height (b/eV per atom) | Made of |
| --- | --- | --- | --- | --- |
| S2 | 0.3 ± <0.1 | 0.3 | 265 | F p 64%, Rb p 28% |
| S2 | 2.0 ± <0.1 | 2.0 | 361 | Xe p 88%, F p 11% |
| S2 | 3.7 ± <0.1 | 3.7 | 207 | F p 66%, Xe p 19%, Xe s 11% |
| S2 | 5.0 ± <0.1 | 5.0 | 250 | Xe p 82%, F p 15% |
| S2 | 7.4 ± <0.1 | 7.4 | 1530 | Rb p 84%, Xe p 12% |
| S2 | 15.6 ± 0.1 | 15.5 | 605 | Xe s 89%, F s 10% |
| S2 | 19.9 ± 0.6 | 20.5 | 797 | F s 99% |
| S2 | 24.2 ± 0.5 | 24.7 | 2020 | F s 68%, Rb s 29% |

## XeF2, a competing phase

In r²SCAN, on a 8×8×8 mesh, the highest filled level is at -1.5562 eV. The settings and the last cycles are below, and then, as a sample of VASP's projections, those of the highest filled band at the first k-point. The atoms are 2 F, 1 Xe, in that order.

```
ENCUT = 500
ISMEAR = 0
SIGMA = 0.03
METAGGA = R2SCAN
LORBIT = 1
RWIGS = 0.85 1.4

       N       E                     dE             d eps       ncg     rms          rms(c)
DAV:   6    -0.318150983056E+02   -0.12906E-04   -0.23796E-05  3054   0.895E-02    0.484E-03
DAV:   7    -0.318150980563E+02    0.24933E-06   -0.13059E-06  1464   0.213E-02
   1 F= -.31815098E+02 E0= -.31815098E+02  d E =-.681667E-25

band    11 # energy   -2.63988335 # occ.  2.00000000
ion      s     py     pz     px    dxy    dyz    dz2    dxz  x2-y2  fy3x2   fxyz   fyz2    fz3   fxz2   fzx2    fx3    tot
    1  0.000  0.084  0.000  0.084  0.000  0.000  0.000  0.000  0.000  0.000  0.000  0.000  0.000  0.000  0.000  0.000  0.168
    2  0.000  0.084  0.000  0.084  0.000  0.000  0.000  0.000  0.000  0.000  0.000  0.000  0.000  0.000  0.000  0.000  0.168
    3  0.000  0.202  0.000  0.202  0.000  0.000  0.000  0.000  0.000  0.000  0.000  0.001  0.000  0.001  0.000  0.000  0.407
tot    0.000  0.369  0.000  0.369  0.000  0.000  0.000  0.000  0.000  0.000  0.000  0.001  0.000  0.001  0.000  0.000  0.743
```

In LAK, on a 8×8×8 mesh, the highest filled level is at -1.4797 eV. The settings and the last cycles are below, and then, as a sample of VASP's projections, those of the highest filled band at the first k-point. The atoms are 2 F, 1 Xe, in that order.

```
ENCUT = 500
ISMEAR = 0
SIGMA = 0.03
METAGGA = LAK
LORBIT = 1
RWIGS = 0.85 1.4

       N       E                     dE             d eps       ncg     rms          rms(c)
DAV:   7     0.313886695665E+02    0.19395E-04   -0.62366E-06  2622   0.432E-02    0.723E-03
DAV:   8     0.313886675962E+02   -0.19703E-05   -0.47756E-06  1826   0.367E-02
   1 F= 0.31388668E+02 E0= 0.31388668E+02  d E =-.216647E-17

band    11 # energy   -2.58697766 # occ.  2.00000000
ion      s     py     pz     px    dxy    dyz    dz2    dxz  x2-y2  fy3x2   fxyz   fyz2    fz3   fxz2   fzx2    fx3    tot
    1  0.000  0.077  0.000  0.077  0.000  0.000  0.000  0.000  0.000  0.000  0.000  0.000  0.000  0.000  0.000  0.000  0.154
    2  0.000  0.077  0.000  0.077  0.000  0.000  0.000  0.000  0.000  0.000  0.000  0.000  0.000  0.000  0.000  0.000  0.154
    3  0.000  0.213  0.000  0.213  0.000  0.000  0.000  0.000  0.000  0.000  0.000  0.001  0.000  0.001  0.000  0.000  0.429
tot    0.000  0.367  0.000  0.367  0.000  0.000  0.000  0.000  0.000  0.000  0.000  0.001  0.000  0.001  0.000  0.000  0.737
```

The filled states of r²SCAN, per eV and atom, summed from VASP's projections with a Gaussian of standard deviation 0.15 eV, and the two spectra in barns per eV and atom, are below. Rows with next to no filled states are left out.

| Binding energy (eV) | F s | F p | Xe s | Xe p | Xe d | Xe f | At 1.5 keV | At 6 keV |
| --- | --- | --- | --- | --- | --- | --- | --- | --- |
| -0.4 | 0.000 | 0.000 | 0.000 | 0.000 | 0.000 | 0.000 | 11.8 | 0.52 |
| -0.2 | 0.000 | 0.007 | 0.000 | 0.010 | 0.000 | 0.000 | 55.7 | 2.46 |
| 0.0 | 0.000 | 0.064 | 0.000 | 0.082 | 0.000 | 0.001 | 171 | 7.52 |
| 0.2 | 0.000 | 0.219 | 0.000 | 0.263 | 0.000 | 0.002 | 356 | 15.6 |
| 0.4 | 0.000 | 0.394 | 0.000 | 0.458 | 0.001 | 0.004 | 532 | 23.3 |
| 0.6 | 0.001 | 0.453 | 0.001 | 0.506 | 0.002 | 0.005 | 603 | 26.3 |
| 0.8 | 0.001 | 0.415 | 0.000 | 0.415 | 0.002 | 0.004 | 560 | 24.2 |
| 1.0 | 0.001 | 0.396 | 0.000 | 0.345 | 0.002 | 0.004 | 457 | 19.5 |
| 1.2 | 0.000 | 0.298 | 0.000 | 0.233 | 0.002 | 0.003 | 328 | 13.8 |
| 1.4 | 0.000 | 0.197 | 0.000 | 0.118 | 0.001 | 0.002 | 205 | 8.22 |
| 1.6 | 0.000 | 0.180 | 0.000 | 0.046 | 0.001 | 0.001 | 138 | 4.45 |
| 1.8 | 0.000 | 0.530 | 0.003 | 0.016 | 0.008 | 0.001 | 160 | 3.6 |
| 2.0 | 0.001 | 1.286 | 0.023 | 0.032 | 0.037 | 0.001 | 255 | 5.45 |
| 2.2 | 0.002 | 1.767 | 0.047 | 0.068 | 0.069 | 0.002 | 345 | 7.99 |
| 2.4 | 0.001 | 1.635 | 0.039 | 0.097 | 0.065 | 0.003 | 358 | 8.79 |
| 2.6 | 0.001 | 1.172 | 0.018 | 0.091 | 0.044 | 0.002 | 291 | 7.42 |
| 2.8 | 0.000 | 0.572 | 0.006 | 0.055 | 0.021 | 0.001 | 204 | 5.61 |
| 3.0 | 0.000 | 0.276 | 0.002 | 0.058 | 0.008 | 0.001 | 171 | 5.64 |
| 3.2 | 0.000 | 0.290 | 0.001 | 0.120 | 0.006 | 0.002 | 218 | 8.29 |
| 3.4 | 0.001 | 0.399 | 0.001 | 0.220 | 0.006 | 0.003 | 300 | 12 |
| 3.6 | 0.001 | 0.429 | 0.001 | 0.270 | 0.005 | 0.003 | 356 | 14.5 |
| 3.8 | 0.002 | 0.363 | 0.000 | 0.250 | 0.004 | 0.003 | 367 | 15.2 |
| 4.0 | 0.002 | 0.351 | 0.000 | 0.262 | 0.004 | 0.003 | 350 | 14.6 |
| 4.2 | 0.001 | 0.296 | 0.000 | 0.229 | 0.003 | 0.003 | 304 | 12.8 |
| 4.4 | 0.001 | 0.210 | 0.000 | 0.165 | 0.002 | 0.002 | 231 | 9.71 |
| 4.6 | 0.000 | 0.126 | 0.000 | 0.101 | 0.001 | 0.001 | 150 | 6.32 |
| 4.8 | 0.000 | 0.059 | 0.000 | 0.049 | 0.000 | 0.001 | 80.4 | 3.4 |
| 5.0 | 0.000 | 0.014 | 0.000 | 0.012 | 0.000 | 0.000 | 34.6 | 1.46 |
| 5.2 | 0.000 | 0.001 | 0.000 | 0.001 | 0.000 | 0.000 | 23.3 | 0.943 |
| 5.4 | 0.001 | 0.015 | 0.000 | 0.010 | 0.000 | 0.000 | 67.9 | 2.67 |
| 5.6 | 0.009 | 0.125 | 0.000 | 0.082 | 0.000 | 0.002 | 196 | 7.68 |
| 5.8 | 0.027 | 0.401 | 0.000 | 0.262 | 0.000 | 0.006 | 369 | 14.5 |
| 6.0 | 0.037 | 0.611 | 0.001 | 0.397 | 0.000 | 0.009 | 444 | 17.5 |
| 6.2 | 0.020 | 0.351 | 0.000 | 0.227 | 0.000 | 0.005 | 330 | 13 |
| 6.4 | 0.003 | 0.050 | 0.000 | 0.032 | 0.000 | 0.001 | 147 | 5.78 |
| 6.6 | 0.000 | 0.001 | 0.000 | 0.001 | 0.000 | 0.000 | 37.7 | 1.49 |
| 13.6 | 0.000 | 0.000 | 0.001 | 0.000 | 0.000 | 0.000 | 63.4 | 4.06 |
| 13.8 | 0.004 | 0.002 | 0.043 | 0.000 | 0.000 | 0.000 | 284 | 18.2 |
| 14.0 | 0.046 | 0.019 | 0.478 | 0.000 | 0.000 | 0.000 | 714 | 45.7 |
| 14.2 | 0.105 | 0.047 | 1.122 | 0.000 | 0.000 | 0.000 | 1020 | 65.4 |
| 14.4 | 0.062 | 0.030 | 0.684 | 0.000 | 0.000 | 0.000 | 846 | 54.3 |
| 14.6 | 0.013 | 0.007 | 0.158 | 0.000 | 0.000 | 0.000 | 418 | 26.8 |
| 14.8 | 0.001 | 0.001 | 0.015 | 0.000 | 0.000 | 0.000 | 126 | 8.12 |
| 22.2 | 0.005 | 0.000 | 0.000 | 0.000 | 0.000 | 0.000 | 181 | 4.05 |
| 22.4 | 0.148 | 0.001 | 0.001 | 0.005 | 0.000 | 0.001 | 725 | 16.3 |
| 22.6 | 1.073 | 0.008 | 0.016 | 0.033 | 0.004 | 0.008 | 1700 | 38.7 |
| 22.8 | 2.138 | 0.016 | 0.068 | 0.048 | 0.016 | 0.011 | 2390 | 54.8 |
| 23.0 | 1.491 | 0.012 | 0.081 | 0.018 | 0.018 | 0.004 | 2020 | 46.9 |
| 23.2 | 0.365 | 0.003 | 0.025 | 0.002 | 0.005 | 0.000 | 1040 | 24.4 |
| 23.4 | 0.026 | 0.000 | 0.002 | 0.000 | 0.000 | 0.000 | 324 | 7.65 |
| 23.6 | 0.000 | 0.000 | 0.000 | 0.000 | 0.000 | 0.000 | 59.9 | 1.43 |

The peaks at 1.5 keV are below. A peak's place in LAK is the energy that has the same share of the electrons above it.

| Phase | Binding energy (eV) | In LAK (eV) | Height (b/eV per atom) | Made of |
| --- | --- | --- | --- | --- |
| XeF2 | 0.6 ± <0.1 | 0.6 | 603 | Xe p 90%, F p 10% |
| XeF2 | 2.3 ± 0.1 | 2.4 | 364 | F p 62%, Xe p 25%, Xe s 12% |
| XeF2 | 3.8 ± <0.1 | 3.8 | 367 | Xe p 84%, F p 15% |
| XeF2 | 6.0 ± 0.1 | 6.1 | 444 | Xe p 76%, F p 14% |
| XeF2 | 14.2 ± <0.1 | 14.2 | 1020 | Xe s 89%, F s 10% |
| XeF2 | 22.8 ± 0.7 | 23.5 | 2390 | F s 96% |

## RbF, a competing phase

In r²SCAN, on a 8×8×8 mesh, the highest filled level is at -1.4746 eV. The settings and the last cycles are below, and then, as a sample of VASP's projections, those of the highest filled band at the first k-point. The atoms are 1 F, 1 Rb, in that order.

```
ENCUT = 500
ISMEAR = 0
SIGMA = 0.03
METAGGA = R2SCAN
LORBIT = 1
RWIGS = 0.85 1.45

       N       E                     dE             d eps       ncg     rms          rms(c)
DAV:   6    -0.250115700919E+02    0.12611E-04   -0.37303E-05  1728   0.318E-02    0.179E-01
DAV:   7    -0.250115682557E+02    0.18362E-05   -0.27873E-06  1192   0.158E-02
   1 F= -.25011568E+02 E0= -.25011568E+02  d E =-.470893E-25

band     8 # energy   -1.60399048 # occ.  2.00000000
ion      s     py     pz     px    dxy    dyz    dz2    dxz  x2-y2  fy3x2   fxyz   fyz2    fz3   fxz2   fzx2    fx3    tot
    1  0.000  0.345  0.008  0.387  0.000  0.000  0.000  0.000  0.000  0.000  0.000  0.000  0.000  0.000  0.000  0.000  0.740
    2  0.000  0.009  0.000  0.010  0.000  0.000  0.000  0.000  0.000  0.001  0.000  0.001  0.000  0.001  0.000  0.001  0.022
tot    0.000  0.354  0.008  0.397  0.000  0.000  0.000  0.000  0.000  0.001  0.000  0.001  0.000  0.001  0.000  0.001  0.762
```

In LAK, on a 8×8×8 mesh, the highest filled level is at -1.5355 eV. The settings and the last cycles are below, and then, as a sample of VASP's projections, those of the highest filled band at the first k-point. The atoms are 1 F, 1 Rb, in that order.

```
ENCUT = 500
ISMEAR = 0
SIGMA = 0.03
METAGGA = LAK
LORBIT = 1
RWIGS = 0.85 1.45

       N       E                     dE             d eps       ncg     rms          rms(c)
DAV:  15     0.102143456930E+02    0.28624E-05   -0.47700E-06  1528   0.140E-02    0.584E-02
DAV:  16     0.102143465573E+02    0.86433E-06   -0.19348E-06  1192   0.959E-03
   1 F= 0.10214347E+02 E0= 0.10214347E+02  d E =-.753817E-12

band     8 # energy   -1.66536125 # occ.  2.00000000
ion      s     py     pz     px    dxy    dyz    dz2    dxz  x2-y2  fy3x2   fxyz   fyz2    fz3   fxz2   fzx2    fx3    tot
    1  0.000  0.246  0.246  0.246  0.000  0.000  0.000  0.000  0.000  0.000  0.000  0.000  0.000  0.000  0.000  0.000  0.739
    2  0.000  0.006  0.006  0.006  0.000  0.000  0.000  0.000  0.000  0.001  0.000  0.001  0.001  0.001  0.000  0.001  0.023
tot    0.000  0.253  0.252  0.253  0.000  0.000  0.000  0.000  0.000  0.001  0.000  0.001  0.001  0.001  0.000  0.001  0.762
```

The filled states of r²SCAN, per eV and atom, summed from VASP's projections with a Gaussian of standard deviation 0.15 eV, and the two spectra in barns per eV and atom, are below. Rows with next to no filled states are left out.

| Binding energy (eV) | F s | F p | Rb s | Rb p | Rb d | Rb f | At 1.5 keV | At 6 keV |
| --- | --- | --- | --- | --- | --- | --- | --- | --- |
| -0.4 | 0.000 | 0.007 | 0.000 | 0.001 | 0.000 | 0.000 | 51.7 | 0.886 |
| -0.2 | 0.000 | 0.240 | 0.000 | 0.016 | 0.001 | 0.000 | 197 | 3.28 |
| 0.0 | 0.000 | 1.660 | 0.001 | 0.098 | 0.007 | 0.004 | 443 | 7.1 |
| 0.2 | 0.000 | 3.195 | 0.004 | 0.143 | 0.025 | 0.006 | 621 | 9.4 |
| 0.4 | 0.000 | 3.069 | 0.011 | 0.077 | 0.039 | 0.004 | 579 | 8.2 |
| 0.6 | 0.000 | 1.891 | 0.016 | 0.025 | 0.026 | 0.002 | 379 | 5.08 |
| 0.8 | 0.000 | 0.502 | 0.007 | 0.005 | 0.006 | 0.000 | 173 | 2.27 |
| 1.0 | 0.000 | 0.041 | 0.001 | 0.000 | 0.000 | 0.000 | 52.2 | 0.695 |
| 1.2 | 0.000 | 0.001 | 0.000 | 0.000 | 0.000 | 0.000 | 9.89 | 0.135 |
| 6.6 | 0.000 | 0.000 | 0.000 | 0.008 | 0.000 | 0.000 | 298 | 8.76 |
| 6.8 | 0.000 | 0.001 | 0.000 | 0.271 | 0.000 | 0.000 | 1190 | 35 |
| 7.0 | 0.001 | 0.009 | 0.000 | 1.919 | 0.000 | 0.000 | 2830 | 83.2 |
| 7.2 | 0.005 | 0.025 | 0.000 | 3.754 | 0.001 | 0.000 | 4250 | 125 |
| 7.4 | 0.011 | 0.032 | 0.000 | 3.384 | 0.001 | 0.000 | 4330 | 127 |
| 7.6 | 0.011 | 0.028 | 0.000 | 2.280 | 0.000 | 0.000 | 3220 | 94.6 |
| 7.8 | 0.004 | 0.017 | 0.000 | 0.998 | 0.000 | 0.000 | 1790 | 52.5 |
| 8.0 | 0.000 | 0.005 | 0.000 | 0.228 | 0.000 | 0.000 | 718 | 21.1 |
| 8.2 | 0.000 | 0.000 | 0.000 | 0.020 | 0.000 | 0.000 | 198 | 5.82 |
| 19.4 | 0.008 | 0.000 | 0.000 | 0.000 | 0.000 | 0.000 | 276 | 5.96 |
| 19.6 | 0.272 | 0.000 | 0.003 | 0.001 | 0.000 | 0.000 | 960 | 20.7 |
| 19.8 | 1.654 | 0.000 | 0.012 | 0.004 | 0.001 | 0.000 | 1820 | 39.2 |
| 20.0 | 1.804 | 0.000 | 0.010 | 0.005 | 0.001 | 0.000 | 1870 | 40.3 |
| 20.2 | 0.347 | 0.000 | 0.002 | 0.001 | 0.000 | 0.000 | 1050 | 22.5 |
| 20.4 | 0.012 | 0.000 | 0.000 | 0.000 | 0.000 | 0.000 | 318 | 6.84 |
| 23.2 | 0.000 | 0.000 | 0.004 | 0.000 | 0.000 | 0.000 | 250 | 15.5 |
| 23.4 | 0.000 | 0.000 | 0.181 | 0.000 | 0.000 | 0.000 | 975 | 60.4 |
| 23.6 | 0.004 | 0.000 | 1.484 | 0.000 | 0.000 | 0.000 | 2070 | 129 |
| 23.8 | 0.008 | 0.000 | 2.243 | 0.000 | 0.000 | 0.000 | 2420 | 150 |
| 24.0 | 0.004 | 0.000 | 0.663 | 0.000 | 0.000 | 0.000 | 1550 | 96 |
| 24.2 | 0.000 | 0.000 | 0.041 | 0.000 | 0.000 | 0.000 | 547 | 33.9 |
| 24.4 | 0.000 | 0.000 | 0.001 | 0.000 | 0.000 | 0.000 | 107 | 6.62 |

The peaks at 1.5 keV are below. A peak's place in LAK is the energy that has the same share of the electrons above it.

| Phase | Binding energy (eV) | In LAK (eV) | Height (b/eV per atom) | Made of |
| --- | --- | --- | --- | --- |
| RbF | 0.3 ± <0.1 | 0.3 | 629 | F p 63%, Rb p 34% |
| RbF | 7.3 ± <0.1 | 7.3 | 4480 | Rb p 100% |
| RbF | 19.9 ± 0.6 | 20.5 | 1990 | F s 99% |
| RbF | 23.8 ± <0.1 | 23.8 | 2420 | Rb s 100% |

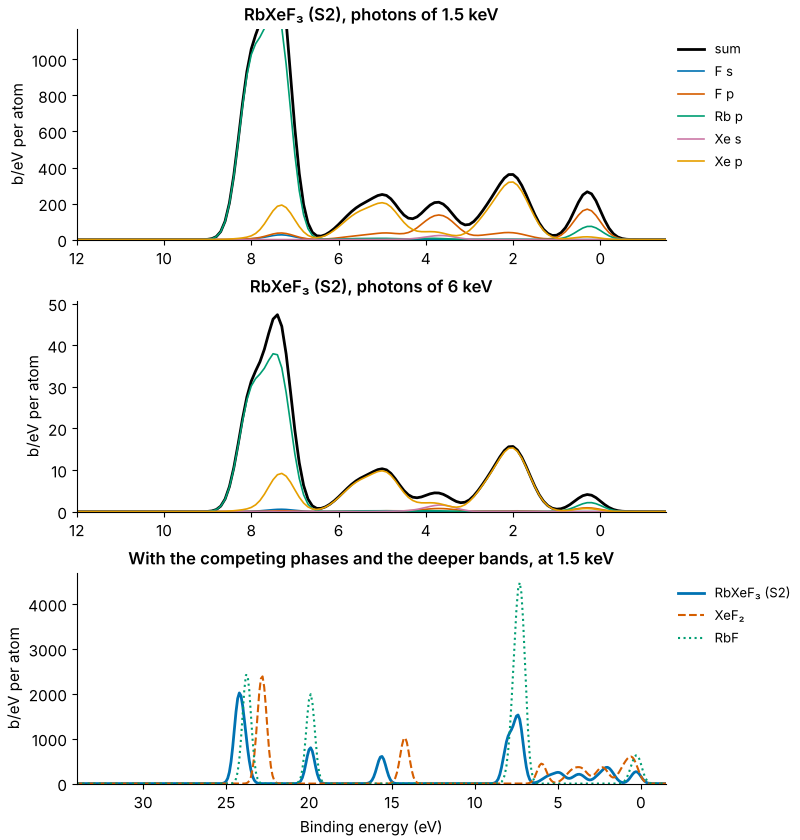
The valence photoemission of RbXeF3 (S2) in r²SCAN without spin–orbit coupling, by orbital at two photon energies, and beside its competing phases. Each crystal's energies are counted from its own valence top, or Fermi level if it has no gap, and lines are drawn 0.6 eV wide. The first two panels are scaled to the upper band, so a deeper peak may run off them.

## Wall times

Each is the whole time from the start to the converged result. Like runs can differ several times over from one machine to another.

```
VASP, r²SCAN, valence states, RbXeF3 (S2), 20 atoms, 500 eV, 7×4×2 k-points: 5.0 min on 16 virtual CPU cores (Intel(R) Xeon(R) Processor @ 2.80GHz)
VASP, LAK, valence states, RbXeF3 (S2), 20 atoms, 500 eV, 7×4×2 k-points: 14.9 min on 16 virtual CPU cores (Intel(R) Xeon(R) Processor)
VASP, r²SCAN, valence states, XeF2, 3 atoms, 500 eV, 8×8×8 k-points: 0.22 min on 16 virtual CPU cores (AMD EPYC)
VASP, LAK, valence states, XeF2, 3 atoms, 500 eV, 8×8×8 k-points: 0.27 min on 16 virtual CPU cores (AMD EPYC)
VASP, r²SCAN, valence states, RbF, 2 atoms, 500 eV, 8×8×8 k-points: 0.28 min on 16 virtual CPU cores (Intel(R) Xeon(R) Processor @ 2.80GHz)
VASP, LAK, valence states, RbF, 2 atoms, 500 eV, 8×8×8 k-points: 0.72 min on 16 virtual CPU cores (Intel(R) Xeon(R) Processor @ 2.80GHz)
```
